# Growing a film: the amorphous limit and substrates: Cs3MgZnNiF9, polymorph F1

The nominal charges in Cs3MgZnNiF9 are Cs +1, Mg +2, Zn +2, Ni +2 and F -1.

Five copies of S1, of 120 atoms each, were melted in the learned potential at 2500 K, which is superheated and no melting point, and held there for 8 ps. Each liquid was relaxed as it stood, and also cooled from 1875 to 500 K at 43 K/ps and then relaxed.

To melt it, the crystal was expanded and heated in steps. The slowest element's mean square displacement in each step, as the median of the five, and then in each held liquid over its second half:
```
1200 K  0.32 Å²
1600 K  0.44 Å²
2000 K  1.38 Å²
2500 K  7.94 Å²
in the liquids: 8.8 14.6 12.2 14.6 8.6 Å²
```

Energies in meV/atom at 0 K. Strongest Bragg peak (S1 has 0.96; above 0.5 not counted as a glass). Share of the nominal anions bonded to another one.
```
melt  quench   E - E(S1)  V/V(S1)  Bragg peak  paired anions
   1  at once     +126.3     1.19        0.15           0.00
   2  at once     +117.0     1.16        0.11           0.00
   3  at once     +134.1     1.22        0.14           0.00
   4  at once     +125.7     1.21        0.13           0.00
   5  at once     +134.1     1.23        0.12           0.00
   1  cooled      +110.4     1.22        0.15           0.00
   2  cooled      +109.2     1.22        0.12           0.00
   3  cooled      +112.2     1.20        0.12           0.00
   4  cooled      +101.5     1.19        0.16           0.00
   5  cooled      +116.4     1.27        0.17           0.00
at once: 5 glasses, lowest +117.0, mean +127.4, standard deviation 7.1
cooled: 5 glasses, lowest +101.5, mean +109.9, standard deviation 5.5
```

The samples are small and were cooled in picoseconds, so a real amorphous film would lie lower, and the limit is an upper bound. The standard deviation is between melts, and leaves out the error of the potential. Only lattices were compared, with nothing calculated of the interface or of reactions at it. Matches in large cells often arise by chance.

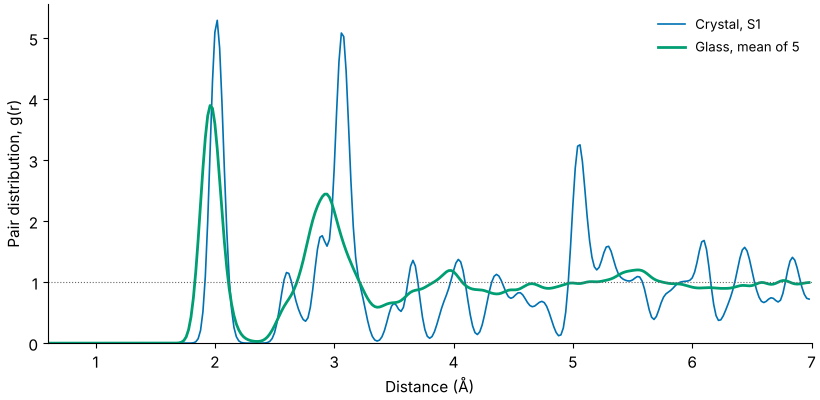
The pair distribution of all atoms in S1 and in the cooled glasses, broadened by 0.05 Å.

Each close polymorph's matches follow. Planes are indexed in the conventional cell on the first line, and a positive strain stretches the film.

```
F1: R-3m, a b c 6.104 6.104 22.129, angles 90.0 90.0 120.0, from DFT, at this ordering's positions with shared sites taken as one
substrate  face        film plane  cells, film:substrate  area (Å²)  film's strains (%)
SiC        (0 0 0 1)   (0 0 1)                       1:4       32.7  +0.72 +0.72
AlN        (0 0 0 1)   (0 0 1)                       1:4       33.3  +1.62 +1.62
Ge         (0 0 1)     (0 1 2)                       2:6       95.9  -1.75 -2.19
GaAs       (0 0 1)     (0 1 2)                       2:6       95.7  -1.84 -2.27
InP        (0 0 1)     (0 1 2)                       2:6      104.0  +2.28 +1.83
KTaO3      (0 0 1)     (0 1 2)                       2:6       95.1  -2.15 -2.58
substrates that match: 8 of 29, the first 6 shown
```

```
F2: R-3m, a b c 6.048 6.048 29.265, angles 90.0 90.0 120.0, from DFT, at this ordering's positions with shared sites taken as one
substrate  face        film plane  cells, film:substrate  area (Å²)  film's strains (%)
SiC        (0 0 0 1)   (0 0 1)                       1:4       32.7  +1.66 +1.66
MgO        (1 1 1)     (0 0 1)                       1:4       30.4  -2.10 -2.10
AlN        (0 0 0 1)   (0 0 1)                       1:4       33.3  +2.57 +2.57
InP        (0 0 1)     (1 0 4)                       1:4       69.3  -1.86 -2.66
MgF2       (1 1 0)     (0 1 5)                       1:4       78.8  +0.20 -0.71
TiO2       (1 1 0)     (0 1 5)                       1:4       76.5  -0.98 -2.40
substrates that match: 7 of 29, the first 6 shown
```

```
F3: P6_3/mmc, a b c 6.015 6.015 14.460, angles 90.0 90.0 120.0, from DFT, at this ordering's positions with shared sites taken as one
substrate  face        film plane  cells, film:substrate  area (Å²)  film's strains (%)
MgO        (1 1 1)     (0 0 1)                       1:4       30.4  -1.56 -1.56
SiC        (0 0 0 1)   (0 0 1)                       1:4       32.7  +2.21 +2.21
InP        (0 0 1)     (1 0 2)                       1:6      104.0  -0.91 -2.13
BaF2       (0 0 1)     (1 0 1)                       1:5       95.0  +2.51 +0.29
substrates that match: 4 of 29
```

Those substrates' conventional cells, in Å, as relaxed in r²SCAN+rVV10:
```
SiC      P6_3mc    3.074 3.074 10.063
AlN      P6_3mc    3.101 3.101 4.969
Ge       Fd-3m     5.654 5.654 5.654
GaAs     F-43m     5.649 5.649 5.649
InP      F-43m     5.887 5.887 5.887
KTaO3    Pm-3m     3.982 3.982 3.982
MgO      Fm-3m     4.187 4.187 4.187
MgF2     P4_2/mnm  4.595 4.595 3.030
TiO2     P4_2/mnm  4.583 4.583 2.951
BaF2     Fm-3m     6.166 6.166 6.166
```
